# The vibrations of Tl2GaRhF6

The nominal charges in Tl2GaRhF6 are Tl +1, Ga +1, Rh +3 and F -1. These are the harmonic vibrations of its low states, in a learned interatomic potential.

## S1, at 0.0 meV/atom

Harmonic phonons, in a supercell of 80 atoms: the mean frequency is 6.98 THz and the highest 17.67 THz.
At the few wave vectors tested for instability, no mode lies below 0.3i THz.
The zero-point energy is 43.3 meV/atom. The vibrational free energy is -9.4 meV/atom at 300 K and -298.8 at 900 K, with entropies of 3.79 and 6.90 k per atom.

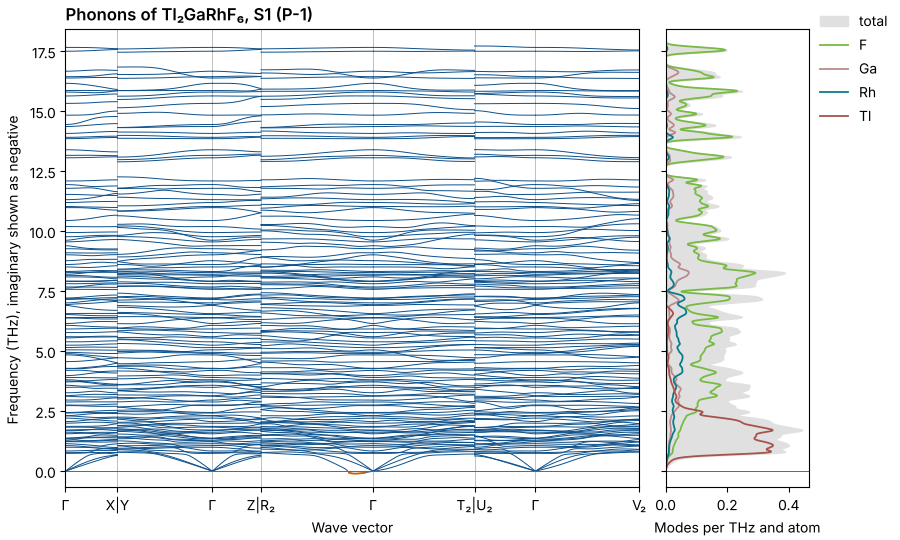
The phonon dispersion of S1, the lowest state, and its density of states by element, from finite displacements in a supercell of 640 atoms in the learned potential, with no splitting of longitudinal and transverse optical modes at Γ. A branch dips to 0.11i THz, but only where it is interpolated: at the wave vectors that the supercell holds, none is imaginary. The top tenth of the frequency range, which ends near 17.7 THz, is 88% F by kinetic energy, and the lowest 15% of the modes are 83% Tl.

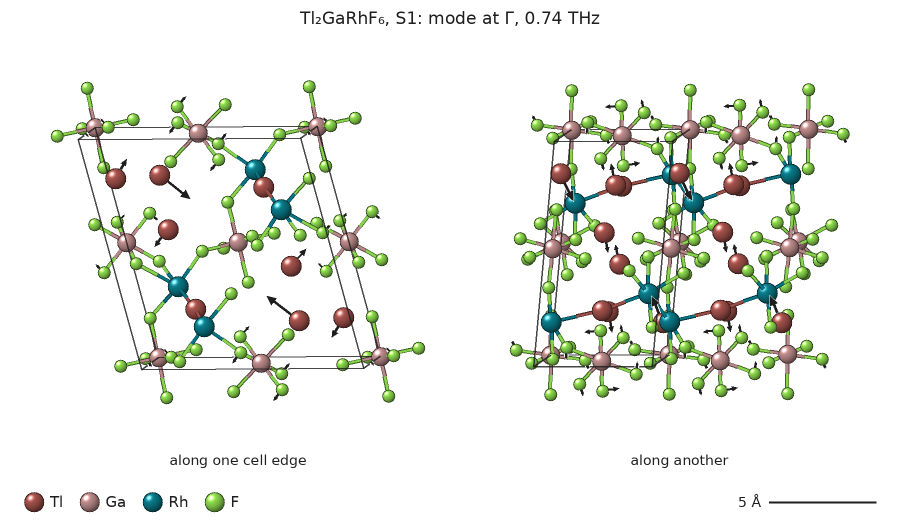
The lowest optical mode at Γ, in S1: 0.74 THz (25 cm⁻¹). By kinetic energy it is 97% Tl. The arrows give the atoms' displacements, much enlarged and seen along two edges of the cell. Those under 15% of the largest are left out.

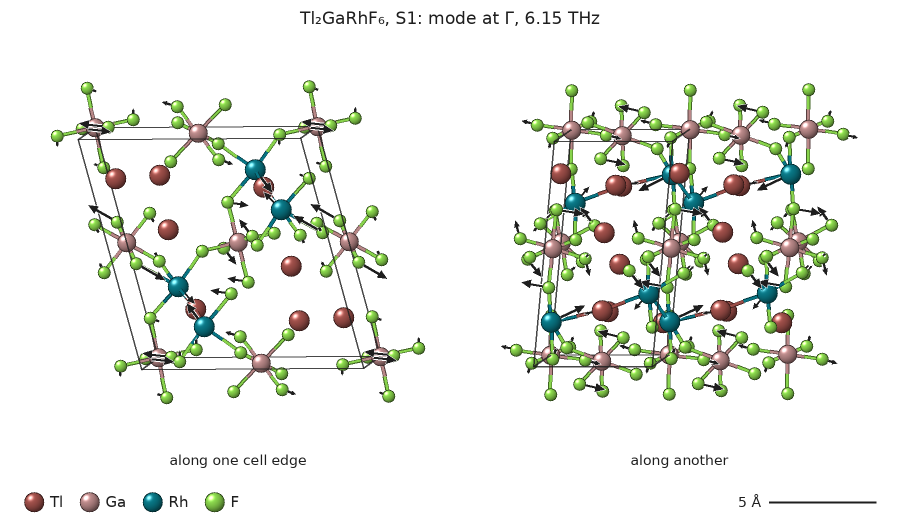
The mode at Γ in which Rh carries most of the motion, in S1: 6.15 THz (205 cm⁻¹). By kinetic energy it is 66% Rh and 27% F. The arrows give the atoms' displacements, much enlarged and seen along two edges of the cell. Those under 15% of the largest are left out.

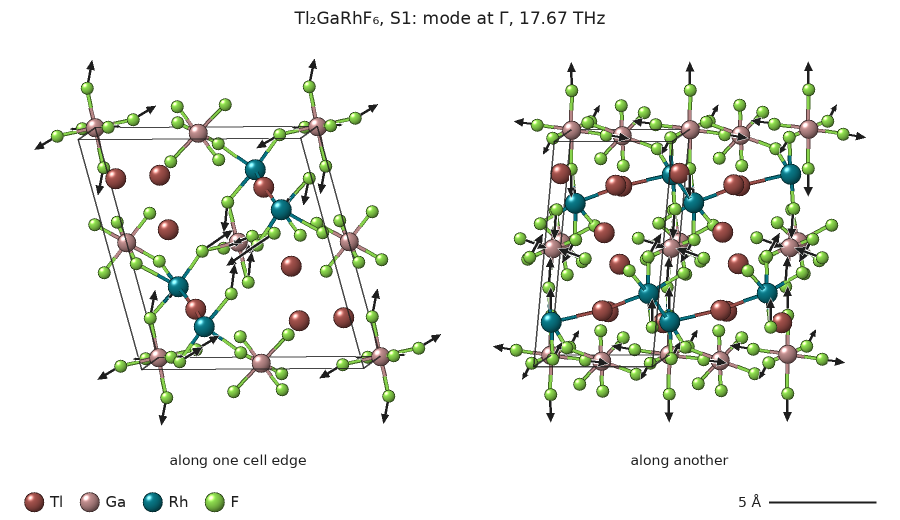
The highest mode at Γ, in S1: 17.67 THz (589 cm⁻¹). By kinetic energy it is 95% F. The arrows give the atoms' displacements, much enlarged and seen along two edges of the cell. Those under 15% of the largest are left out.

## S2, at +6.8 meV/atom

Harmonic phonons, in a supercell of 80 atoms: the mean frequency is 6.94 THz and the highest 17.61 THz.
This small supercell only interpolates most wave vectors, so imaginary modes in it are weak evidence of instability. They came out at q = (0.5, 0, 0), 0.88i THz (its cell is too large to follow); q = (0.5, 0.5, 0), 0.70i THz (its cell is too large to follow); q = (0, 0.5, 0.5), 0.34i THz (its cell is too large to follow).
The zero-point energy is 43.1 meV/atom. The vibrational free energy is -11.0 meV/atom at 300 K and -303.6 at 900 K, with entropies of 3.85 and 6.96 k per atom.

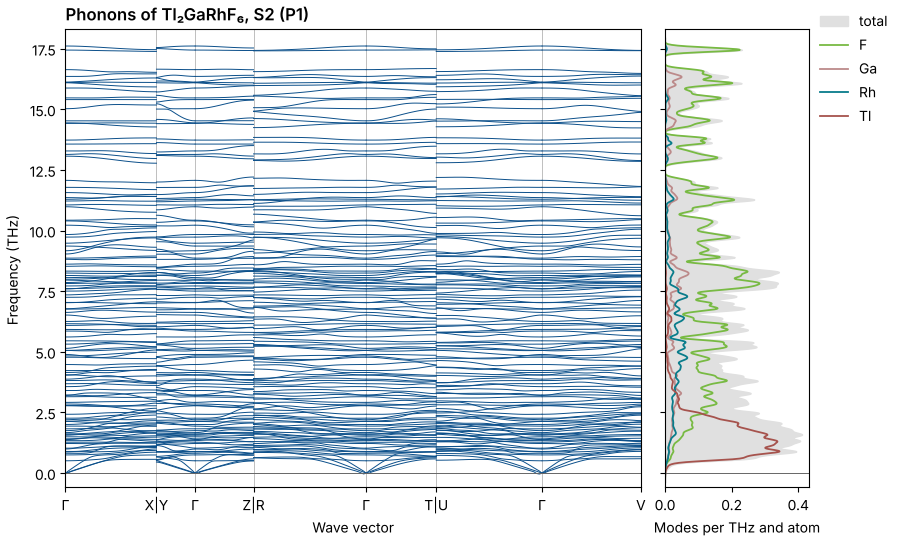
The phonon dispersion of S2, at +6.8 meV/atom, and its density of states by element, from finite displacements in a supercell of 640 atoms in the learned potential, with no splitting of longitudinal and transverse optical modes at Γ. No branch is imaginary by more than 0.1i THz. The search's smaller supercell had given 0.88i THz at q = (0.5, 0, 0), which this one doesn't bear out. The top tenth of the frequency range, which ends near 17.6 THz, is 87% F by kinetic energy, and the lowest 15% of the modes are 83% Tl.

## S3, at +7.4 meV/atom

Harmonic phonons, in a supercell of 80 atoms: the mean frequency is 6.96 THz and the highest 17.70 THz.
This small supercell only interpolates most wave vectors, so imaginary modes in it are weak evidence of instability. They came out at q = (0, 0.5, 0.5), 0.42i THz (its cell is too large to follow).
On the mesh, 0.1% of the modes came out below 0.3i THz. Imaginary modes count as real in what follows.
The zero-point energy is 43.2 meV/atom. The vibrational free energy is -10.6 meV/atom at 300 K and -302.4 at 900 K, with entropies of 3.83 and 6.95 k per atom.

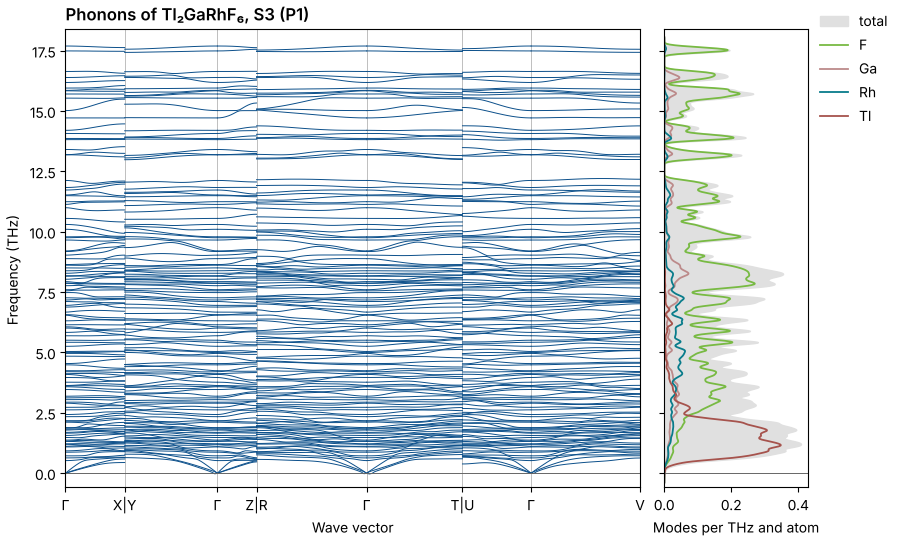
The phonon dispersion of S3, at +7.4 meV/atom, and its density of states by element, from finite displacements in a supercell of 640 atoms in the learned potential, with no splitting of longitudinal and transverse optical modes at Γ. No branch is imaginary by more than 0.1i THz. The search's smaller supercell had given 0.42i THz at q = (0, 0.5, 0.5), which this one doesn't bear out. The top tenth of the frequency range, which ends near 17.7 THz, is 87% F by kinetic energy, and the lowest 15% of the modes are 82% Tl.
